# Local structure and the atoms' vibrations: Ba5Mg4Br18, polymorph S1

The nominal charges in Ba5Mg4Br18 are Ba +2, Mg +2 and Br -1.

The phonons here are calculated in the learned interatomic potential that was used for the structure search.

Total scattering and X-ray absorption fine structure see distances between atoms, blurred by vibration. Neighbours tend to move together, so the blur is less than their separate motions would give. For two atoms joined by the unit vector d, the mean square relative displacement is σ² = d·U₁·d + d·U₂·d − 2⟨(d·u₁)(d·u₂)⟩, where U is an atom's own mean square displacement and the last term is summed over all the phonons with their phases.

## Polymorph S1

The phonons are the learned potential's, from a supercell of 1350 atoms and a mesh of 12×10×6 wave vectors. Distances are those of its static structure, with no thermal expansion.

### Near contacts

Each row is a set of contacts that symmetry makes equal, in the first shell of its two elements. Two elements are listed if their shortest distance is within 1.25 times the larger of their nearest-neighbour distances. A shell ends at the widest gap in their distances that begins within 1.35 times the shortest. σ² is in Å². The last column is the share of the two atoms' separate motion at 300 K that their moving together removes.

| Pair | Length (Å) | In the primitive cell | σ² at 20 K | σ² at 100 K | σ² at 200 K | σ² at 300 K | σ² at 450 K | σ² at 600 K | Correlation |
| --- | --- | --- | --- | --- | --- | --- | --- | --- | --- |
| Mg–Br | 2.559 | 1 | 0.0035 | 0.0041 | 0.0057 | 0.0077 | 0.0110 | 0.0144 | 81% |
| Mg–Br | 2.575 | 1 | 0.0039 | 0.0044 | 0.0063 | 0.0085 | 0.0122 | 0.0160 | 77% |
| Mg–Br | 2.576 | 1 | 0.0036 | 0.0042 | 0.0058 | 0.0079 | 0.0112 | 0.0147 | 79% |
| Mg–Br | 2.588 | 1 | 0.0037 | 0.0043 | 0.0062 | 0.0084 | 0.0121 | 0.0158 | 77% |
| Mg–Br | 2.604 | 1 | 0.0038 | 0.0045 | 0.0064 | 0.0088 | 0.0126 | 0.0166 | 76% |
| Mg–Br | 2.614 | 1 | 0.0041 | 0.0049 | 0.0072 | 0.0099 | 0.0143 | 0.0188 | 77% |
| Mg–Br | 2.617 | 1 | 0.0039 | 0.0046 | 0.0067 | 0.0092 | 0.0133 | 0.0174 | 77% |
| Mg–Br | 2.629 | 1 | 0.0041 | 0.0049 | 0.0071 | 0.0098 | 0.0141 | 0.0185 | 73% |
| Mg–Br | 2.641 | 1 | 0.0044 | 0.0054 | 0.0082 | 0.0114 | 0.0165 | 0.0217 | 75% |
| Mg–Br | 2.648 | 1 | 0.0053 | 0.0073 | 0.0117 | 0.0167 | 0.0245 | 0.0324 | 82% |
| Mg–Br | 2.654 | 1 | 0.0042 | 0.0052 | 0.0079 | 0.0110 | 0.0159 | 0.0210 | 71% |
| Mg–Br | 2.654 | 1 | 0.0043 | 0.0052 | 0.0077 | 0.0108 | 0.0156 | 0.0205 | 71% |
| Mg–Br | 2.661 | 1 | 0.0043 | 0.0053 | 0.0079 | 0.0111 | 0.0160 | 0.0211 | 70% |
| Mg–Br | 2.663 | 1 | 0.0045 | 0.0058 | 0.0090 | 0.0126 | 0.0183 | 0.0241 | 69% |
| Mg–Br | 2.673 | 1 | 0.0046 | 0.0058 | 0.0089 | 0.0124 | 0.0181 | 0.0238 | 74% |
| Mg–Br | 2.679 | 1 | 0.0044 | 0.0056 | 0.0085 | 0.0120 | 0.0173 | 0.0228 | 68% |
| Mg–Br | 2.686 | 1 | 0.0048 | 0.0060 | 0.0092 | 0.0130 | 0.0189 | 0.0249 | 71% |
| Mg–Br | 2.715 | 1 | 0.0052 | 0.0068 | 0.0108 | 0.0153 | 0.0224 | 0.0295 | 68% |
| Mg–Br | 2.725 | 1 | 0.0051 | 0.0067 | 0.0107 | 0.0152 | 0.0222 | 0.0293 | 67% |
| Mg–Br | 2.731 | 1 | 0.0051 | 0.0067 | 0.0107 | 0.0152 | 0.0222 | 0.0293 | 71% |
| Mg–Br | 2.736 | 1 | 0.0054 | 0.0073 | 0.0117 | 0.0167 | 0.0244 | 0.0323 | 63% |
| Mg–Br | 2.742 | 1 | 0.0053 | 0.0075 | 0.0123 | 0.0176 | 0.0258 | 0.0341 | 62% |
| Mg–Br | 2.749 | 1 | 0.0051 | 0.0073 | 0.0118 | 0.0169 | 0.0247 | 0.0327 | 53% |
| Mg–Br | 3.027 | 1 | 0.0166 | 0.0534 | 0.1038 | 0.1548 | 0.2316 | 0.3086 | −40% |
| Ba–Br | 3.058 | 1 | 0.0022 | 0.0030 | 0.0049 | 0.0070 | 0.0102 | 0.0136 | 82% |
| Ba–Br | 3.147 | 1 | 0.0026 | 0.0039 | 0.0067 | 0.0097 | 0.0143 | 0.0189 | 81% |
| Ba–Br | 3.188 | 1 | 0.0027 | 0.0041 | 0.0071 | 0.0103 | 0.0152 | 0.0202 | 75% |
| Ba–Br | 3.188 | 1 | 0.0027 | 0.0042 | 0.0072 | 0.0104 | 0.0155 | 0.0205 | 75% |
| Ba–Br | 3.197 | 1 | 0.0027 | 0.0040 | 0.0068 | 0.0099 | 0.0146 | 0.0194 | 69% |
| Ba–Br | 3.205 | 1 | 0.0028 | 0.0043 | 0.0075 | 0.0109 | 0.0162 | 0.0215 | 75% |
| Ba–Br | 3.214 | 1 | 0.0029 | 0.0046 | 0.0081 | 0.0119 | 0.0176 | 0.0233 | 71% |
| Ba–Br | 3.218 | 1 | 0.0030 | 0.0049 | 0.0087 | 0.0127 | 0.0188 | 0.0250 | 73% |
| Ba–Br | 3.222 | 1 | 0.0028 | 0.0044 | 0.0076 | 0.0111 | 0.0165 | 0.0218 | 67% |
| Ba–Br | 3.244 | 1 | 0.0032 | 0.0054 | 0.0096 | 0.0141 | 0.0209 | 0.0277 | 76% |
| Ba–Br | 3.247 | 1 | 0.0032 | 0.0054 | 0.0096 | 0.0141 | 0.0209 | 0.0278 | 67% |
| Ba–Br | 3.255 | 1 | 0.0032 | 0.0054 | 0.0096 | 0.0141 | 0.0210 | 0.0279 | 78% |
| Ba–Br | 3.264 | 1 | 0.0032 | 0.0055 | 0.0099 | 0.0145 | 0.0215 | 0.0286 | 70% |
| Ba–Br | 3.265 | 1 | 0.0031 | 0.0049 | 0.0087 | 0.0128 | 0.0189 | 0.0252 | 71% |
| Ba–Br | 3.266 | 1 | 0.0035 | 0.0063 | 0.0114 | 0.0167 | 0.0249 | 0.0331 | 76% |
| Ba–Br | 3.272 | 1 | 0.0033 | 0.0057 | 0.0102 | 0.0150 | 0.0222 | 0.0295 | 71% |
| Ba–Br | 3.282 | 1 | 0.0034 | 0.0062 | 0.0112 | 0.0165 | 0.0245 | 0.0326 | 68% |
| Ba–Br | 3.285 | 1 | 0.0032 | 0.0054 | 0.0097 | 0.0143 | 0.0212 | 0.0282 | 67% |
| Ba–Br | 3.285 | 1 | 0.0032 | 0.0054 | 0.0097 | 0.0142 | 0.0210 | 0.0279 | 66% |
| Ba–Br | 3.296 | 1 | 0.0033 | 0.0058 | 0.0104 | 0.0153 | 0.0228 | 0.0303 | 65% |
| Ba–Br | 3.298 | 1 | 0.0036 | 0.0067 | 0.0123 | 0.0182 | 0.0270 | 0.0359 | 74% |
| Ba–Br | 3.300 | 1 | 0.0033 | 0.0058 | 0.0106 | 0.0155 | 0.0230 | 0.0306 | 62% |
| Ba–Br | 3.302 | 1 | 0.0033 | 0.0056 | 0.0100 | 0.0147 | 0.0218 | 0.0290 | 67% |
| Ba–Br | 3.304 | 1 | 0.0034 | 0.0060 | 0.0109 | 0.0160 | 0.0237 | 0.0315 | 62% |
| Ba–Br | 3.305 | 1 | 0.0036 | 0.0070 | 0.0128 | 0.0189 | 0.0281 | 0.0373 | 65% |
| Ba–Br | 3.318 | 1 | 0.0035 | 0.0064 | 0.0116 | 0.0171 | 0.0254 | 0.0338 | 51% |
| Ba–Br | 3.328 | 1 | 0.0033 | 0.0059 | 0.0107 | 0.0157 | 0.0234 | 0.0311 | 60% |
| Ba–Br | 3.330 | 1 | 0.0035 | 0.0063 | 0.0115 | 0.0169 | 0.0252 | 0.0334 | 55% |
| Ba–Br | 3.353 | 1 | 0.0034 | 0.0061 | 0.0111 | 0.0163 | 0.0243 | 0.0323 | 58% |
| Ba–Br | 3.364 | 1 | 0.0037 | 0.0073 | 0.0134 | 0.0198 | 0.0295 | 0.0393 | 49% |
| Ba–Br | 3.364 | 1 | 0.0037 | 0.0071 | 0.0130 | 0.0191 | 0.0285 | 0.0378 | 56% |
| Ba–Br | 3.374 | 1 | 0.0041 | 0.0084 | 0.0157 | 0.0232 | 0.0346 | 0.0460 | 49% |
| Ba–Br | 3.388 | 1 | 0.0036 | 0.0068 | 0.0124 | 0.0183 | 0.0273 | 0.0363 | 46% |
| Ba–Br | 3.438 | 1 | 0.0043 | 0.0096 | 0.0181 | 0.0269 | 0.0401 | 0.0534 | 51% |
| Ba–Br | 3.464 | 1 | 0.0045 | 0.0102 | 0.0192 | 0.0285 | 0.0426 | 0.0566 | 42% |
| Ba–Br | 3.465 | 1 | 0.0045 | 0.0098 | 0.0184 | 0.0273 | 0.0407 | 0.0541 | 39% |
| Ba–Br | 3.550 | 1 | 0.0071 | 0.0214 | 0.0415 | 0.0620 | 0.0927 | 0.1235 | 13% |
| Ba–Br | 3.620 | 1 | 0.0056 | 0.0153 | 0.0294 | 0.0437 | 0.0654 | 0.0871 | 14% |

Where a shell is narrow, a measurement sees its thermal σ² and the static variance of its lengths added together. By kind, and split at any gap of over 0.2 Å, these are:

| Pair | Contacts in the primitive cell | Mean length (Å) | Static variance (Å²) | Thermal σ² at 20 K (Å²) | At 300 K | Range of lengths (Å) | Range of σ² at 300 K |
| --- | --- | --- | --- | --- | --- | --- | --- |
| Mg–Br from 2.56 Å | 23 | 2.657 | 0.0031 | 0.0045 | 0.0121 | 2.559 to 2.749 | 0.0077 to 0.0176 |
| Mg–Br from 3.03 Å | 1 | 3.027 | 0.0000 | 0.0166 | 0.1548 | 3.027 to 3.027 | 0.1548 to 0.1548 |
| Ba–Br | 38 | 3.302 | 0.0112 | 0.0035 | 0.0177 | 3.058 to 3.620 | 0.0070 to 0.0620 |

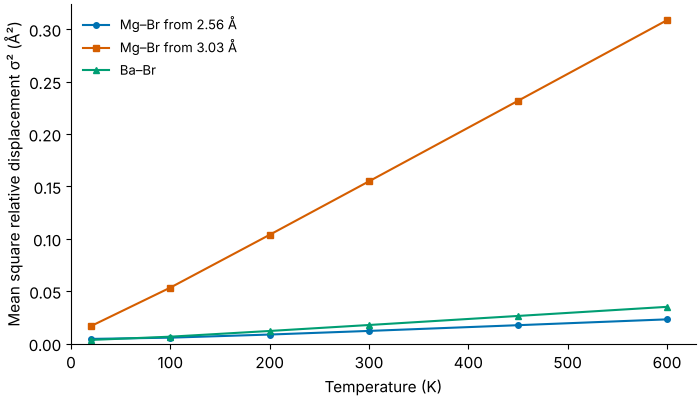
The mean σ² of each kind of near contact in S1. A stiff bond has a small value that rises slowly.

### Pair distribution

Every pair within 13.5 Å adds a Gaussian of variance σ² at its distance. With ρᵢⱼ(r) the pairs of two elements per Å and per atom, each counted from both of its atoms, ρ the atoms per Å³ and w an element's weight, G(r) = Σ wᵢ·wⱼ·ρᵢⱼ(r)/(⟨w⟩²·r) − 4πr·ρ. Here ρ = 1/31.436. For X-rays w is taken as the atomic number, and for neutrons it is the natural element's scattering length in pymatgen's table. At 300 K, in 1/Å²:

| r (Å) | X-rays | neutrons |
| --- | --- | --- |
| 1.20 | −0.48 | −0.48 |
| 1.30 | −0.52 | −0.52 |
| 1.40 | −0.56 | −0.56 |
| 1.50 | −0.60 | −0.60 |
| 1.60 | −0.64 | −0.64 |
| 1.70 | −0.68 | −0.68 |
| 1.80 | −0.72 | −0.72 |
| 1.90 | −0.76 | −0.76 |
| 2.00 | −0.80 | −0.80 |
| 2.10 | −0.84 | −0.84 |
| 2.20 | −0.88 | −0.88 |
| 2.30 | −0.91 | −0.90 |
| 2.40 | −0.89 | −0.76 |
| 2.50 | −0.65 | −0.01 |
| 2.60 | −0.35 | 0.87 |
| 2.70 | −0.46 | 0.64 |
| 2.80 | −0.80 | −0.24 |
| 2.90 | −0.97 | −0.82 |
| 3.00 | −0.61 | −0.81 |
| 3.10 | 0.55 | −0.20 |
| 3.20 | 1.95 | 0.56 |
| 3.30 | 2.17 | 0.71 |
| 3.40 | 1.30 | 0.36 |
| 3.50 | 0.72 | 0.40 |
| 3.60 | 0.91 | 1.04 |
| 3.70 | 1.29 | 1.67 |
| 3.80 | 1.36 | 1.83 |
| 3.90 | 1.05 | 1.50 |
| 4.00 | 0.55 | 0.90 |
| 4.10 | 0.02 | 0.28 |
| 4.20 | −0.39 | −0.21 |
| 4.30 | −0.65 | −0.50 |
| 4.40 | −0.80 | −0.64 |
| 4.50 | −0.88 | −0.72 |
| 4.60 | −0.94 | −0.76 |
| 4.70 | −0.95 | −0.79 |
| 4.80 | −0.87 | −0.78 |
| 4.90 | −0.66 | −0.73 |
| 5.00 | −0.40 | −0.65 |
| 5.10 | −0.20 | −0.53 |
| 5.20 | −0.15 | −0.41 |
| 5.30 | −0.23 | −0.34 |
| 5.40 | −0.34 | −0.36 |
| 5.50 | −0.41 | −0.44 |
| 5.60 | −0.41 | −0.49 |
| 5.70 | −0.31 | −0.42 |
| 5.80 | −0.09 | −0.18 |
| 5.90 | 0.22 | 0.18 |
| 6.00 | 0.51 | 0.54 |
| 6.10 | 0.66 | 0.77 |
| 6.20 | 0.68 | 0.81 |
| 6.30 | 0.65 | 0.69 |
| 6.40 | 0.62 | 0.48 |
| 6.50 | 0.58 | 0.28 |
| 6.60 | 0.53 | 0.13 |
| 6.70 | 0.45 | 0.04 |
| 6.80 | 0.36 | 0.02 |
| 6.90 | 0.27 | 0.04 |
| 7.00 | 0.17 | 0.08 |
| 7.10 | 0.08 | 0.13 |
| 7.20 | 0.00 | 0.19 |
| 7.30 | −0.09 | 0.23 |
| 7.40 | −0.24 | 0.20 |
| 7.50 | −0.41 | 0.09 |
| 7.60 | −0.56 | −0.07 |
| 7.70 | −0.60 | −0.19 |
| 7.80 | −0.49 | −0.21 |
| 7.90 | −0.23 | −0.11 |
| 8.00 | 0.10 | 0.08 |

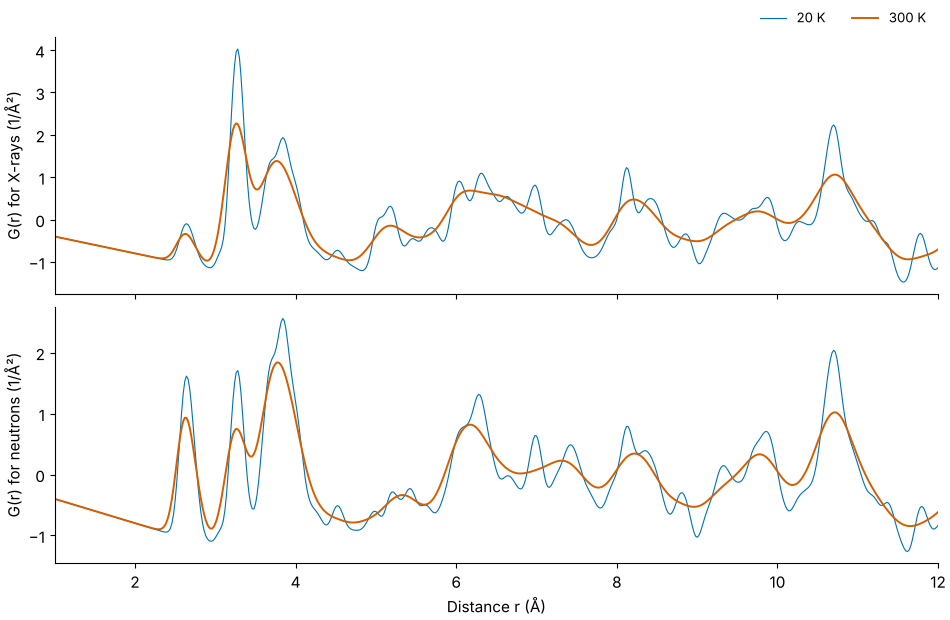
The reduced pair distribution function of S1 at 20 and 300 K, weighted for X-rays and for neutrons. The peaks' widths come from harmonic vibration alone, with no instrument's blur.

### Kinetic energies and isotopes

An atom's kinetic energy K is half of its share of every mode's energy, and its mean force constant is its mass times its mean square angular frequency. K exceeds the classical 3kT/2 by an amount that, when hot, goes as the force constant over the mass, so among one element's sites the stiffest draws the heavy isotopes most. Modes too soft to count elsewhere are given their classical energy here. For a nominal isotope one unit heavier than the element's mean mass m, whether or not it has one, ln β = (K/kT − 3/2)/(m + 1), to first order in the mass. For the first site below at 300 K that is (42.867/25.852 − 1.5)/(24.30 + 1) = 6.25×10⁻³. Between two phases at equilibrium the difference of their 1000 ln β is the vibrational part of the fractionation, per thousand. In the heaviest elements the nucleus's size matters more.

| Element | Atoms | Nearest neighbour (Å) | K at 20 K (meV) | K at 300 K | K at 600 K | Force constant (N/m) | 1000 ln β at 300 K | At 600 K |
| --- | --- | --- | --- | --- | --- | --- | --- | --- |
| Mg | 1 | 2.576 | 21.319 | 42.867 | 79.638 | 81 | 6.25 | 1.59 |
| Mg | 1 | 2.588 | 21.144 | 42.843 | 79.627 | 80 | 6.21 | 1.58 |
| Mg | 1 | 2.575 | 19.207 | 42.250 | 79.322 | 68 | 5.31 | 1.35 |
| Mg | 1 | 2.559 | 21.358 | 42.930 | 79.672 | 82 | 6.35 | 1.62 |
| Br | 1 | 2.663 | 8.833 | 39.556 | 77.947 | 50 | 0.37 | 0.09 |
| Br | 1 | 2.576 | 9.187 | 39.642 | 77.991 | 55 | 0.41 | 0.10 |
| Br | 1 | 2.588 | 9.740 | 39.769 | 78.056 | 63 | 0.47 | 0.12 |
| Br | 1 | 2.661 | 9.457 | 39.621 | 77.980 | 54 | 0.40 | 0.10 |
| Br | 1 | 2.575 | 8.924 | 39.607 | 77.974 | 53 | 0.40 | 0.10 |
| Br | 1 | 2.736 | 9.209 | 39.565 | 77.951 | 50 | 0.38 | 0.09 |
| Br | 1 | 2.617 | 9.483 | 39.658 | 77.999 | 56 | 0.42 | 0.11 |
| Br | 1 | 2.742 | 8.833 | 39.514 | 77.926 | 47 | 0.35 | 0.09 |
| Br | 1 | 2.654 | 9.663 | 39.668 | 78.003 | 57 | 0.43 | 0.11 |
| Br | 1 | 2.559 | 10.064 | 39.850 | 78.097 | 69 | 0.51 | 0.13 |
| Br | 1 | 2.686 | 8.911 | 39.527 | 77.932 | 48 | 0.36 | 0.09 |
| Br | 1 | 2.654 | 9.191 | 39.605 | 77.972 | 53 | 0.40 | 0.10 |
| Br | 1 | 2.725 | 8.874 | 39.513 | 77.925 | 47 | 0.35 | 0.09 |
| Br | 1 | 2.614 | 9.795 | 39.765 | 78.053 | 63 | 0.47 | 0.12 |
| Br | 1 | 2.604 | 9.217 | 39.636 | 77.988 | 55 | 0.41 | 0.10 |
| Br | 1 | 2.629 | 9.104 | 39.609 | 77.974 | 53 | 0.40 | 0.10 |
| Br | 1 | 2.731 | 10.009 | 39.724 | 78.031 | 60 | 0.45 | 0.11 |
| Br | 1 | 2.641 | 8.246 | 39.474 | 77.906 | 44 | 0.33 | 0.08 |
| Ba | 1 | 3.222 | 7.981 | 39.403 | 77.870 | 68 | 0.17 | 0.04 |
| Ba | 1 | 3.214 | 7.158 | 39.292 | 77.814 | 56 | 0.14 | 0.04 |
| Ba | 1 | 3.188 | 7.870 | 39.395 | 77.866 | 68 | 0.17 | 0.04 |
| Ba | 1 | 3.188 | 7.817 | 39.400 | 77.868 | 68 | 0.17 | 0.04 |
| Ba | 1 | 3.058 | 7.678 | 39.397 | 77.867 | 68 | 0.17 | 0.04 |

## Limits

As a test, six supercells were drawn from the harmonic phonons' own distribution of displacements, with zero-point motion. This is the rms force that the harmonic constants miss in them, as a share of the whole, at the first of 100, 300 and 600 K where it passes 40%. The test's supercell is smaller than the phonons', and has harmonic constants of its own. A large share need not shift an element's mean frequency much.

| T (K) | All atoms of S1 | Mg | Br | Ba |
| --- | --- | --- | --- | --- |
| 300 | 46% | 54% | 44% | 35% |

The motion is harmonic, so the peaks are symmetric. These values have no error bar of their own. In S1 46% of the rms force at 300 K isn't harmonic, so its values at that temperature and above are rough. No separate long-range electric term is added to the phonons, so the splitting of longitudinal from transverse optical modes is missing at Γ and rough near it. The Ba–Br shell has no clear end, as the next distance after 3.620 Å is 3.795 Å.
